# Thermal conductivity of the lattice: Os5Pd3, polymorph S1

The DFT runs are in VASP (r²SCAN+rVV10).

Os5Pd3 is treated as an alloy, with no charges.

The phonons here are calculated in the learned interatomic potential that was used for the structure search.

Phonons carry heat in two ways. Each mode travels as a particle until it is scattered, which gives κ = Σ c·v·v·τ/V from its heat capacity c, group velocity v and lifetime τ. Where branches lie closer together than their widths, heat also passes between them like a wave. That second part, the coherence, comes from the terms of the Green–Kubo formula that join two different branches at one wave vector, each weighted by a Lorentzian of their difference in frequency with the sum of their widths. It is negligible in simple crystals, but its share grows with temperature, and it can dominate in large or soft cells. Both need the modes' widths, and so the cubic part of the energy.

## Polymorph S1

The structure (16 atoms in the primitive cell) is at rest in the potential, and its harmonic constants come from a supercell of 3168 atoms.

### How anharmonic it is

Six supercells were drawn at each temperature from the harmonic phonons' own distribution of displacements, with zero-point motion and without modes under 0.3 THz. The measure is the rms of the force that the harmonic constants miss, over the rms of the whole force. The test's supercell is smaller than the phonons', and has harmonic constants of its own. Perturbation theory is taken here to be rough where that passes 0.4.

| T (K) | All atoms | Pd | Os |
| --- | --- | --- | --- |
| 100 | 0.088 | 0.109 | 0.080 |
| 300 | 0.135 | 0.173 | 0.120 |
| 600 | 0.196 | 0.246 | 0.177 |

### Third-order force constants

Each atom of the primitive cell was moved by ±0.03 Å along each axis, together with each atom within 5.39 Å of it, in a supercell of 336 atoms. That took 28,224 supercells. From the force F on a third atom, Φ = −[F(+,+) − F(+,−) − F(−,+) + F(−,−)]/(4h²), where h is the step. The constants were kept for the 19,408 ordered sets of three atoms, the first in the primitive cell, that all lie within that range of one another. They should not depend on the order of the three, and averaging over the orders changed them by 0.91%. They should also sum to zero over any one atom, since moving the whole crystal costs nothing. The cut-off breaks that rule slightly, and restoring it changed them by 2.87%.

### Widths

A mode decays into two others, or merges with one, at a rate given by the golden rule, and its width is that rate over 2π. The sum runs over a mesh of 768 wave vectors, of which 81 are distinct, with tetrahedra for the conservation of energy. Natural isotopes add a width that doesn't depend on temperature. Widths here are full widths in THz, and a lifetime is τ = 1/(2π × width). These are the optical modes at Γ. The rule fails for a mode that is wider than its frequency, and overstates the isotopes' width in a flat branch. Modes within 0.005 THz, as those are that symmetry makes equal, share their mean width.

| Mode | THz | Width at 100 K | 300 K | 600 K | From isotopes | Lifetime at 300 K (ps) |
| --- | --- | --- | --- | --- | --- | --- |
| 4 | 0.76 | 0.0015 | 0.0061 | 0.0126 | 0.0000 | 26.1 |
| 5 | 0.76 | 0.0015 | 0.0061 | 0.0126 | 0.0000 | 26.1 |
| 6 | 0.76 | 0.0008 | 0.0035 | 0.0074 | 0.0000 | 44.8 |
| 7 | 0.76 | 0.0008 | 0.0035 | 0.0074 | 0.0000 | 44.8 |
| 8 | 1.44 | 0.0035 | 0.0145 | 0.0300 | 0.0000 | 11.0 |
| 9 | 1.44 | 0.0035 | 0.0145 | 0.0300 | 0.0000 | 11.0 |
| 10 | 1.49 | 0.0023 | 0.0100 | 0.0207 | 0.0000 | 15.9 |
| 11 | 1.49 | 0.0023 | 0.0100 | 0.0207 | 0.0000 | 15.9 |
| 12 | 1.51 | 0.0013 | 0.0057 | 0.0120 | 0.0000 | 27.7 |
| 13 | 1.70 | 0.0019 | 0.0081 | 0.0169 | 0.0000 | 19.5 |
| 14 | 2.10 | 0.0055 | 0.0231 | 0.0478 | 0.0001 | 6.87 |
| 15 | 2.10 | 0.0055 | 0.0231 | 0.0478 | 0.0001 | 6.87 |
| 16 | 2.17 | 0.0043 | 0.0180 | 0.0373 | 0.0001 | 8.79 |
| 17 | 2.17 | 0.0043 | 0.0180 | 0.0373 | 0.0001 | 8.79 |
| 18 | 2.62 | 0.0060 | 0.0243 | 0.0501 | 0.0002 | 6.49 |
| 19 | 2.62 | 0.0060 | 0.0243 | 0.0501 | 0.0002 | 6.49 |
| 20 | 2.74 | 0.0054 | 0.0219 | 0.0453 | 0.0002 | 7.19 |
| 21 | 2.74 | 0.0054 | 0.0219 | 0.0453 | 0.0002 | 7.19 |
| 22 | 2.94 | 0.0049 | 0.0196 | 0.0405 | 0.0002 | 8.03 |
| 23 | 3.00 | 0.0070 | 0.0273 | 0.0561 | 0.0006 | 5.71 |
| 24 | 3.00 | 0.0070 | 0.0273 | 0.0561 | 0.0006 | 5.71 |
| 25 | 3.24 | 0.0034 | 0.0133 | 0.0274 | 0.0003 | 11.7 |
| 26 | 3.24 | 0.0034 | 0.0133 | 0.0274 | 0.0003 | 11.7 |
| 27 | 3.25 | 0.0044 | 0.0167 | 0.0343 | 0.0006 | 9.17 |
| 28 | 3.72 | 0.0021 | 0.0078 | 0.0160 | 0.0005 | 19.2 |
| 29 | 3.72 | 0.0021 | 0.0078 | 0.0160 | 0.0005 | 19.2 |
| 30 | 4.22 | 0.0018 | 0.0054 | 0.0108 | 0.0013 | 23.8 |
| 31 | 4.26 | 0.0013 | 0.0046 | 0.0093 | 0.0006 | 30.8 |
| 32 | 4.26 | 0.0013 | 0.0046 | 0.0093 | 0.0006 | 30.8 |
| 33 | 4.53 | 0.0025 | 0.0070 | 0.0140 | 0.0016 | 18.5 |
| 34 | 4.66 | 0.0013 | 0.0042 | 0.0086 | 0.0006 | 32.9 |
| 35 | 4.66 | 0.0013 | 0.0042 | 0.0086 | 0.0006 | 32.9 |
| 36 | 4.83 | 0.0012 | 0.0040 | 0.0081 | 0.0008 | 33.1 |
| 37 | 4.83 | 0.0012 | 0.0040 | 0.0081 | 0.0008 | 33.1 |
| 38 | 4.96 | 0.0008 | 0.0027 | 0.0055 | 0.0008 | 44.4 |
| 39 | 4.96 | 0.0008 | 0.0027 | 0.0055 | 0.0008 | 44.4 |
| 40 | 5.17 | 0.0054 | 0.0146 | 0.0290 | 0.0014 | 9.89 |
| 41 | 5.32 | 0.0030 | 0.0083 | 0.0164 | 0.0008 | 17.6 |
| 42 | 5.74 | 0.0046 | 0.0124 | 0.0245 | 0.0010 | 11.9 |
| 43 | 5.77 | 0.0101 | 0.0269 | 0.0532 | 0.0030 | 5.31 |
| 44 | 6.30 | 0.0141 | 0.0369 | 0.0727 | 0.0053 | 3.77 |
| 45 | 6.39 | 0.0087 | 0.0228 | 0.0449 | 0.0041 | 5.92 |
| 46 | 6.72 | 0.0152 | 0.0392 | 0.0772 | 0.0013 | 3.92 |
| 47 | 6.83 | 0.0145 | 0.0372 | 0.0732 | 0.0009 | 4.17 |
| 48 | 6.92 | 0.0215 | 0.0547 | 0.1076 | 0.0002 | 2.90 |

Over the whole mesh at 300 K, with the branches numbered by frequency and the means weighted by heat capacity:

| Branch | Mean THz | Heat capacity (kJ/(m³ K)) | Mean speed (km/s) | Mean width (THz) | Particle conductivity (mW/(m K)) |
| --- | --- | --- | --- | --- | --- |
| 1 | 2.76 | 59.5 | 1.323 | 0.0286 | 382.7 |
| 2 | 3.02 | 59.3 | 1.280 | 0.0241 | 386.1 |
| 3 | 3.14 | 59.2 | 1.212 | 0.0227 | 428.1 |
| 4 | 3.25 | 59.2 | 1.191 | 0.0191 | 400.6 |
| 5 | 3.34 | 59.1 | 1.241 | 0.0180 | 368.9 |
| 6 | 3.41 | 59.1 | 1.226 | 0.0151 | 416.0 |
| 7 | 3.49 | 59.0 | 1.232 | 0.0151 | 468.6 |
| 8 | 3.57 | 59.0 | 1.152 | 0.0145 | 433.2 |
| 9 | 3.64 | 58.9 | 1.275 | 0.0131 | 493.8 |
| 10 | 3.70 | 58.8 | 1.157 | 0.0146 | 415.7 |
| 11 | 3.79 | 58.8 | 1.230 | 0.0136 | 440.4 |
| 12 | 3.87 | 58.7 | 1.222 | 0.0132 | 436.1 |
| 13 | 3.94 | 58.6 | 1.073 | 0.0134 | 316.6 |
| 14 | 4.01 | 58.6 | 1.224 | 0.0139 | 381.7 |
| 15 | 4.08 | 58.5 | 1.177 | 0.0134 | 459.9 |
| 16 | 4.15 | 58.4 | 1.037 | 0.0128 | 327.8 |
| 17 | 4.23 | 58.3 | 1.140 | 0.0116 | 457.3 |
| 18 | 4.31 | 58.3 | 1.102 | 0.0115 | 405.5 |
| 19 | 4.38 | 58.2 | 1.017 | 0.0123 | 348.1 |
| 20 | 4.48 | 58.1 | 1.103 | 0.0103 | 590.2 |
| 21 | 4.56 | 58.0 | 1.075 | 0.0105 | 467.3 |
| 22 | 4.65 | 57.9 | 1.123 | 0.0111 | 526.3 |
| 23 | 4.73 | 57.8 | 1.029 | 0.0099 | 489.1 |
| 24 | 4.82 | 57.7 | 1.073 | 0.0107 | 470.6 |
| 25 | 4.90 | 57.6 | 1.016 | 0.0099 | 447.6 |
| 26 | 4.97 | 57.5 | 1.065 | 0.0098 | 512.8 |
| 27 | 5.06 | 57.4 | 1.125 | 0.0096 | 529.6 |
| 28 | 5.15 | 57.3 | 0.987 | 0.0101 | 452.7 |
| 29 | 5.23 | 57.2 | 1.009 | 0.0102 | 516.1 |
| 30 | 5.32 | 57.1 | 0.934 | 0.0092 | 497.5 |
| 31 | 5.40 | 57.0 | 0.790 | 0.0119 | 304.3 |
| 32 | 5.48 | 56.9 | 0.832 | 0.0110 | 333.1 |
| 33 | 5.57 | 56.8 | 0.742 | 0.0129 | 248.0 |
| 34 | 5.64 | 56.7 | 0.723 | 0.0145 | 215.0 |
| 35 | 5.73 | 56.6 | 0.745 | 0.0181 | 229.9 |
| 36 | 5.81 | 56.4 | 0.736 | 0.0206 | 167.4 |
| 37 | 5.90 | 56.3 | 0.764 | 0.0283 | 162.0 |
| 38 | 5.99 | 56.2 | 0.717 | 0.0305 | 149.7 |
| 39 | 6.06 | 56.1 | 0.679 | 0.0375 | 154.2 |
| 40 | 6.14 | 56.0 | 0.708 | 0.0380 | 110.4 |
| 41 | 6.22 | 55.9 | 0.732 | 0.0525 | 65.4 |
| 42 | 6.30 | 55.7 | 0.570 | 0.0506 | 37.9 |
| 43 | 6.38 | 55.6 | 0.509 | 0.0481 | 29.0 |
| 44 | 6.45 | 55.5 | 0.411 | 0.0440 | 16.7 |
| 45 | 6.53 | 55.4 | 0.392 | 0.0458 | 16.6 |
| 46 | 6.60 | 55.3 | 0.504 | 0.0523 | 19.5 |
| 47 | 6.71 | 55.1 | 0.480 | 0.0473 | 18.5 |
| 48 | 6.75 | 55.1 | 0.539 | 0.0513 | 19.0 |

The heat capacity comes to 2.76 MJ/(m³ K), and the last column to 15.6 W/(m K). The mean mode moves at 0.96 km/s and has a width of 0.021 THz, against a mean spacing between branches of 7.18/48 = 0.15 THz. Weighted by the particle conductivity, the median speed is 1.59 km/s, the median lifetime 15 ps and the median mean free path 24 nm.

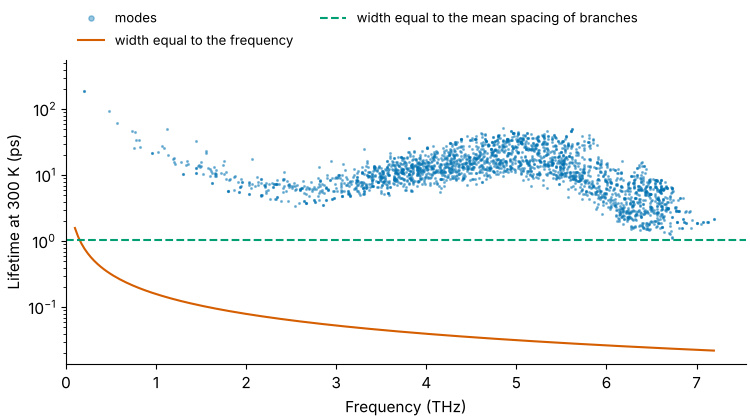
The lifetimes at 300 K of 2,500 modes of S1, picked at random from the mesh's distinct wave vectors. Modes below the dashed line overlap their neighbours, as do some above it where branches crowd. Below the solid line a mode would hardly oscillate, and none of those drawn lies there.

### The conductivity

Conductivities are in W/(m K). x, y and z are the Cartesian axes in which the conventional cell's unit vectors are a = (−0.500, −0.866, 0.000), b = (−0.500, 0.866, 0.000), c = (0.000, 0.000, −1.000).

| T (K) | xx | yy | zz | yz | xz | xy | Mean as particles | Mean between branches | Mean in total | Width ÷ frequency, capped at 100%, mean by heat capacity |
| --- | --- | --- | --- | --- | --- | --- | --- | --- | --- | --- |
| 50 | 83.973 | 83.973 | 36.335 | 0.000 | 0.000 | 0.000 | 68.046 | 0.047 | 68.094 | 0.0% |
| 100 | 46.252 | 46.252 | 16.043 | 0.000 | 0.000 | 0.000 | 36.008 | 0.174 | 36.182 | 0.1% |
| 150 | 35.154 | 35.154 | 11.725 | 0.000 | 0.000 | 0.000 | 27.081 | 0.263 | 27.344 | 0.2% |
| 200 | 28.411 | 28.411 | 9.412 | 0.000 | 0.000 | 0.000 | 21.754 | 0.324 | 22.078 | 0.3% |
| 300 | 20.509 | 20.509 | 6.885 | 0.000 | 0.000 | 0.000 | 15.564 | 0.404 | 15.968 | 0.4% |
| 400 | 16.060 | 16.060 | 5.533 | 0.000 | 0.000 | 0.000 | 12.093 | 0.457 | 12.551 | 0.5% |
| 500 | 13.220 | 13.220 | 4.697 | 0.000 | 0.000 | 0.000 | 9.882 | 0.497 | 10.379 | 0.7% |
| 600 | 11.254 | 11.254 | 4.130 | 0.000 | 0.000 | 0.000 | 8.352 | 0.527 | 8.879 | 0.8% |
| 750 | 9.227 | 9.227 | 3.558 | 0.000 | 0.000 | 0.000 | 6.776 | 0.561 | 7.338 | 1.0% |
| 900 | 7.842 | 7.842 | 3.174 | 0.000 | 0.000 | 0.000 | 5.700 | 0.586 | 6.286 | 1.2% |

At 300 K the principal values are 6.89, 20.5 and 20.5, and the terms between branches give 3% of the mean. From 300 to 600 K the mean goes as T to the power −0.85, where particles with a classical heat capacity would give −1. The value at 50 K hangs on few modes, and is the least sure.

With the heat capacity C, the mean conductivity gives the diffusivity κ/C, which sets how fast a change of temperature spreads, and the effusivity √(κC), which sets how much heat a surface takes up.

| T (K) | κ (W/(m K)) | C (MJ/(m³ K)) | Diffusivity (mm²/s) | Effusivity (W √s/(m² K)) |
| --- | --- | --- | --- | --- |
| 100 | 36.2 | 1.88 | 19.3 | 8240 |
| 300 | 16.0 | 2.76 | 5.79 | 6640 |
| 600 | 8.88 | 2.87 | 3.09 | 5050 |

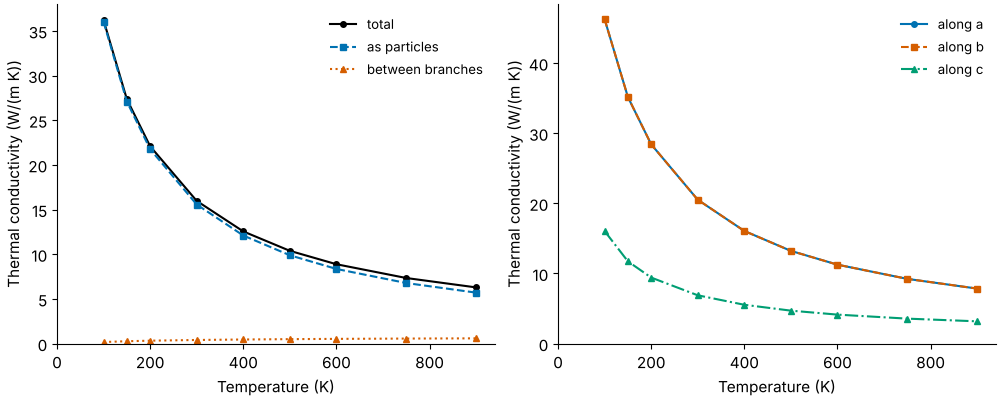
The lattice's thermal conductivity of S1, from the first run (on a mesh, with Lorentzian lines), as the mean over directions with its two parts (left), and in total along the conventional cell's axes (right).

### Which phonons carry it

| Frequency (THz) | Particle conductivity at 300 K (mW/(m K)) |
| --- | --- |
| 0.00 to 0.36 | 55.6 |
| 0.36 to 0.72 | 113.6 |
| 0.72 to 1.08 | 381.5 |
| 1.08 to 1.44 | 302.4 |
| 1.44 to 1.80 | 711.2 |
| 1.80 to 2.16 | 338.1 |
| 2.16 to 2.52 | 481.6 |
| 2.52 to 2.88 | 584.7 |
| 2.88 to 3.24 | 851.4 |
| 3.24 to 3.60 | 1116.3 |
| 3.60 to 3.96 | 1657.1 |
| 3.96 to 4.32 | 1789.7 |
| 4.32 to 4.68 | 1941.1 |
| 4.68 to 5.04 | 1917.3 |
| 5.04 to 5.39 | 1674.7 |
| 5.39 to 5.75 | 1023.7 |
| 5.75 to 6.11 | 415.9 |
| 6.11 to 6.47 | 132.5 |
| 6.47 to 6.83 | 63.6 |
| 6.83 to 7.19 | 11.8 |

| Mean free path up to (nm) | Share of the particle conductivity |
| --- | --- |
| 1.9 | 0.4% |
| 3.9 | 1.2% |
| 7.7 | 5.1% |
| 15 | 27.4% |
| 31 | 62.7% |
| 62 | 92.3% |
| 124 | 97.4% |
| 247 | 99.0% |

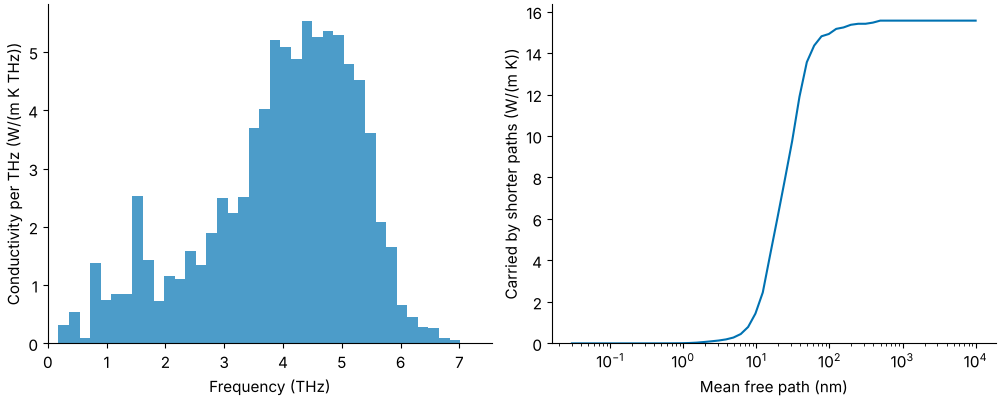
Which phonons of S1 carry the particle part of the conductivity at 300 K, by frequency (left) and accumulated over mean free path (right). Half of it comes from under 4.2 THz, and half from paths shorter than 24 nm.

Walls a distance L apart add a rate of about v/L to each mode. This is the mean conductivity with them, taking the terms between branches as unchanged, beside that of an isotopically pure crystal.

| T (K) | Large crystal | L = 10 nm | L = 30 nm | L = 100 nm | L = 1,000 nm | No isotopes |
| --- | --- | --- | --- | --- | --- | --- |
| 100 | 36.2 | 5.08 | 11.0 | 20.0 | 32.5 | 46.8 |
| 300 | 16.0 | 5.29 | 8.97 | 12.6 | 15.5 | 18.0 |
| 600 | 8.88 | 4.29 | 6.26 | 7.78 | 8.74 | 9.44 |

### Convergence

At 300 K, as means over directions in W/(m K):

| Run | Wave vectors | Range of the constants (Å) | As particles | Between branches | Total |
| --- | --- | --- | --- | --- | --- |
| Main | 768 | 5.39 | 15.564 | 0.404 | 15.968 |
| Coarser mesh | 432 | 5.39 | 15.639 | 0.403 | 16.042 |
| Coarser mesh and shorter range | 432 | 4.42 | 18.545 | 0.380 | 18.926 |

The bar below also uses the test against r²SCAN+rVV10 that was made for the thermal expansion, in which the potential's harmonic forces were 0.98 times DFT's, and its anharmonic ones 0.92 times.

The runs' differences give an error bar on the mean at 300 K. Where the finer mesh gives more, what a mesh misses is taken to go as its spacing. The particle part goes as the harmonic constants to the power 3.5, over the square of the cubic ones, and the coherence roughly as the root of the harmonic ones. Scaling each set to match DFT's forces gives the last two rows.

| Source | Arithmetic | Change (W/(m K)) |
| --- | --- | --- |
| Mesh | 16.042 − 15.968 | 0.074 |
| Range of the constants | 18.926 − 16.042 | 2.884 |
| The potential against DFT, in the particle part | 15.564 × (0.92²/0.98^3.5 − 1) | −1.425 |
| The potential against DFT, in the coherence | 0.404 × (1/√0.98 − 1) | 0.004 |

The root of the sum of their squares is 3.218 W/(m K).

A finite mesh misses the longest sound waves, and relaxation times treat collisions that keep the crystal momentum as if they resisted the flow. Both tend to make the value too low, and leaving out four-phonon scattering and defects makes it too high.

## The polymorph's values

At 300 K the mean is 16 ± 3 W/(m K). That bar is the mean's alone, and covers the mesh and the range of the third-order constants, and the potential's difference from DFT. It doesn't cover the harmonic supercell's size, four-phonon scattering, the shift of frequencies with temperature or defects, which may matter more.

At 300 K S1 conducts 20.5, 20.5 and 6.89 W/(m K) along its conventional axes a, b and c. Half of its particle part comes from mean free paths under 24 nm, and grains of 30 nm would bring the mean down to 8.97 W/(m K).

In S1 a shorter range for the third-order constants changes the value by 18%, so it isn't converged in that range. This is the lattice's part alone. If it is a metal, as in the DFT that relaxed it, the electrons carry heat too and scatter the phonons, and both are left out. The values are for a perfect crystal, and assume that the phase survives at each temperature.


